# The search for the structures of Cr2Se2O7

The nominal charges in Cr2Se2O7 are Cr +3, Se +4 and O -2. A search relaxed 32540 starts, in cells of up to 44 atoms, and found 3062 distinct states, numbered from the lowest. These energies come from a learned interatomic potential, not from DFT, and are for static structures at zero pressure. They are in meV per atom above the lowest state. A structure is given by its space group, its conventional cell in Å and degrees, and one atom of each site, with its Wyckoff position and fractional coordinates. Wave vectors and meshes refer to the primitive cell that was calculated, which isn't always the one printed. An atom's neighbours are those within 1.2 times the distance of its nearest, with each distance scaled by the two atoms' covalent radii, and any within the sum of those radii.

## The course of the search

Of the states, 1 lies within 5 meV/atom of the lowest, 3 within 10, 19 within 25, 112 within 50 and 963 within 100. After the first search, 3 more lineages each began from starts of their own, and then all were merged. Before the merger the first search ended at +10.9 meV/atom, and the others at +10.9, +9.3 and 0.0. No start reached the lowest state directly: it came from changing or reordering another, so a lower state may well exist. Within 50 meV/atom of it, starts reached 112 states, 32 of them only once and 4 twice. By the Chao1 estimate about 99 more in that range were missed.

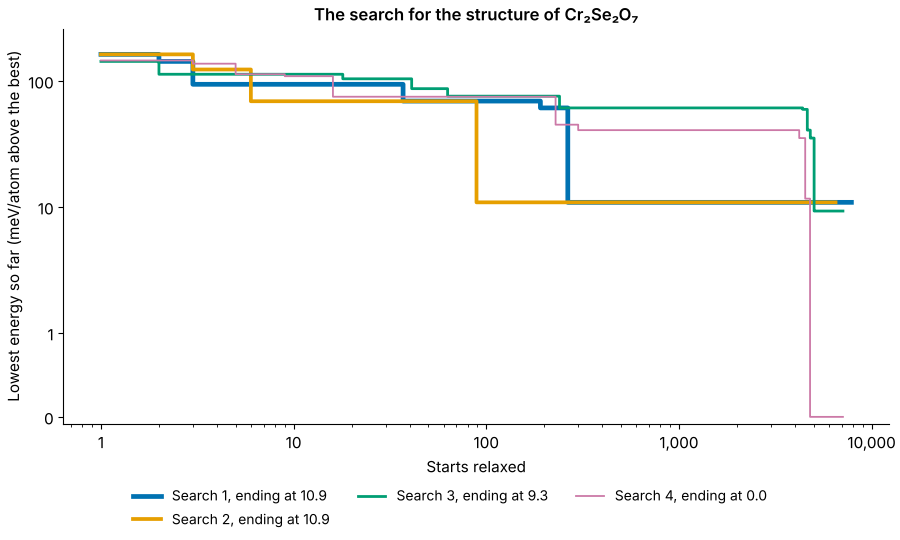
The lowest energy against the number of starts in 4 independent searches, which ended at 10.9, 10.9, 9.3 and 0.0 meV/atom above the lowest state. They were then merged, and 3,960 more starts, not shown, found nothing lower. The energy axis is linear up to 1 meV/atom and logarithmic above.

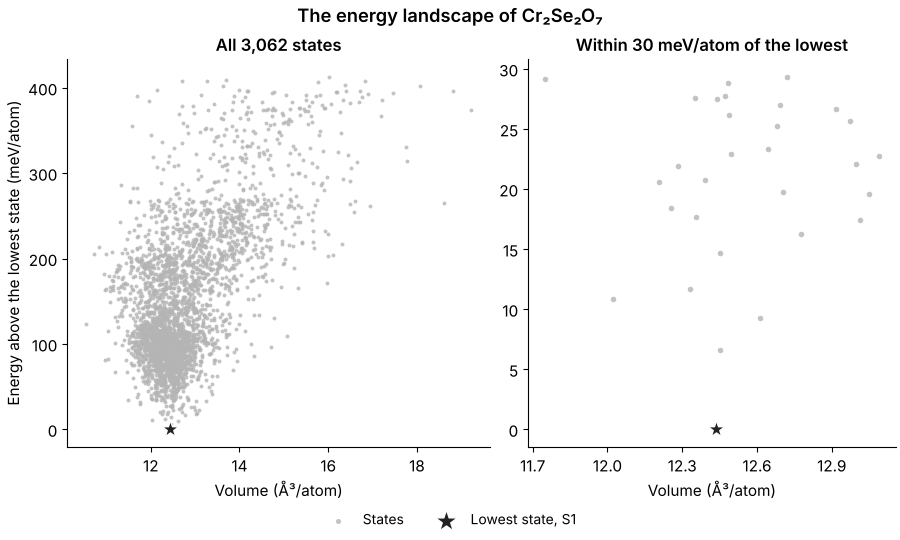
The energy and volume of the 3,062 states that the search relaxed fully, of which 30 lie within 30 meV/atom of the lowest. The lowest, S1, has space group P-1 and 12.44 Å³/atom. Only the lower starts were followed to the end, so high states are under-counted.

## The low-lying structures

S1, with 22 atoms in the cell that was calculated:
P-1; a 5.082, b 7.233, c 8.035, α 74.5, β 74.0, γ 86.7
Cr 2i 0.715 0.321 0.281
Cr 2i 0.171 0.521 0.333
Se 2i 0.271 0.137 0.651
Se 2i 0.317 0.254 0.028
O 2i 0.435 0.419 0.821
O 2i 0.026 0.777 0.245
O 2i 0.335 0.269 0.425
O 2i 0.107 0.402 0.140
O 2i 0.402 0.776 0.900
O 2i 0.184 0.582 0.546
O 2i 0.159 0.933 0.629
Cr has 6 O at 1.89–2.06 Å; Se has 3 O at 1.66–1.76 Å.
Volume 12.44 Å³/atom. Energy 0.0 meV/atom.
By those neighbours, the Cr polyhedra share corners and edges with one another and form chains; no two Se share an anion. All the bonds between cations and anions together form a three-dimensional network.

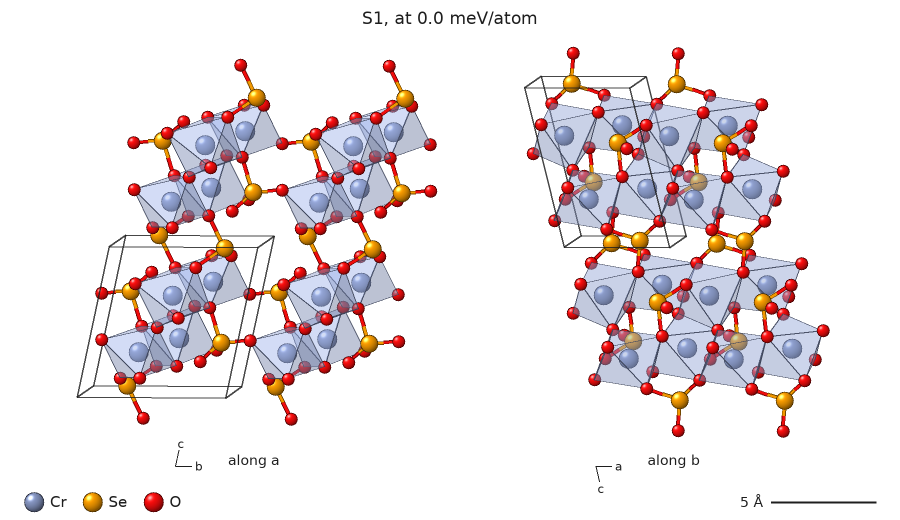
S1, at 0.0 meV/atom, seen along a (left) and along b (right), with its conventional cell outlined. Polyhedra are drawn round Cr.

S2, with 22 atoms in the cell that was calculated:
P1; a 5.027, b 7.154, c 7.884, α 76.3, β 84.2, γ 89.8
Cr 0.693 0.680 0.708
Cr 0.272 0.317 0.282
Cr 0.213 0.470 0.658
Cr 0.768 0.519 0.341
Se 0.166 0.850 0.374
Se 0.615 0.137 0.626
Se 0.392 0.734 0.998
Se 0.840 0.261 0.024
O 0.452 0.574 0.191
O 0.557 0.566 0.541
O 0.332 0.203 0.731
O 0.055 0.734 0.591
O 0.362 0.583 0.860
O 0.515 0.233 0.088
O 0.070 0.417 0.459
O 0.070 0.076 0.368
O 0.526 0.920 0.598
O 0.860 0.422 0.819
O 0.708 0.803 0.916
O 0.966 0.415 0.141
O 0.583 0.263 0.411
O 0.922 0.780 0.267
Cr has 6 O at 1.89–2.14 Å; Se has 3 O at 1.66–1.75 Å.
Volume 12.45 Å³/atom. Energy +6.6 meV/atom.
By those neighbours, the Cr polyhedra share corners and edges with one another and form chains; no two Se share an anion. All the bonds between cations and anions together form a three-dimensional network.

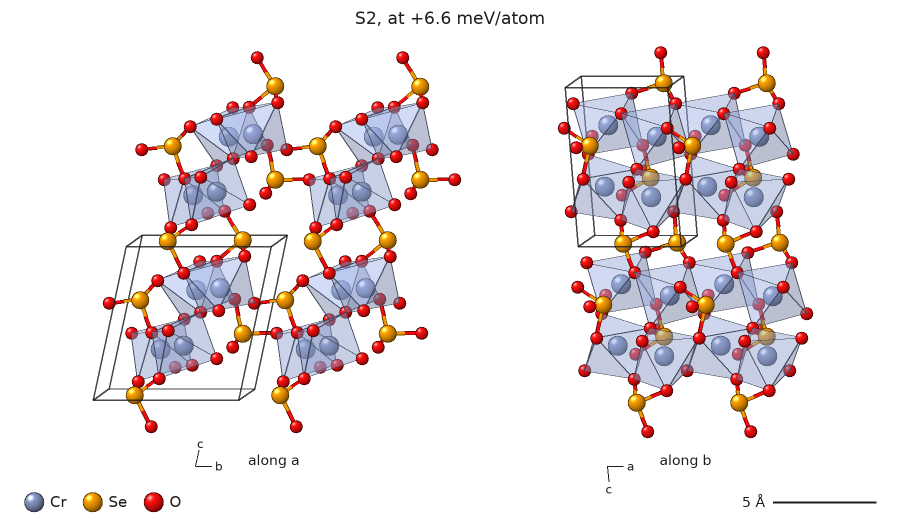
S2, at +6.6 meV/atom, seen along a (left) and along b (right), with its conventional cell outlined. Polyhedra are drawn round Cr.

S3, with 22 atoms in the cell that was calculated:
P-1; a 4.543, b 7.725, c 7.954, α 90.9, β 91.5, γ 95.9
Cr 2i 0.509 0.471 0.176
Cr 2i 0.016 0.799 0.055
Se 2i 0.036 0.701 0.392
Se 2i 0.470 0.114 0.238
O 2i 0.732 0.252 0.139
O 2i 0.224 0.467 0.625
O 2i 0.306 0.278 0.319
O 2i 0.259 0.667 0.218
O 2i 0.884 0.860 0.283
O 2i 0.240 0.045 0.068
O 2i 0.263 0.395 0.982
Cr has 6 O at 1.88–2.08 Å; Se has 3 O at 1.66–1.77 Å.
Volume 12.61 Å³/atom. Energy +9.3 meV/atom.
By those neighbours, the Cr polyhedra share corners and edges with one another and form sheets; no two Se share an anion. All the bonds between cations and anions together form sheets.

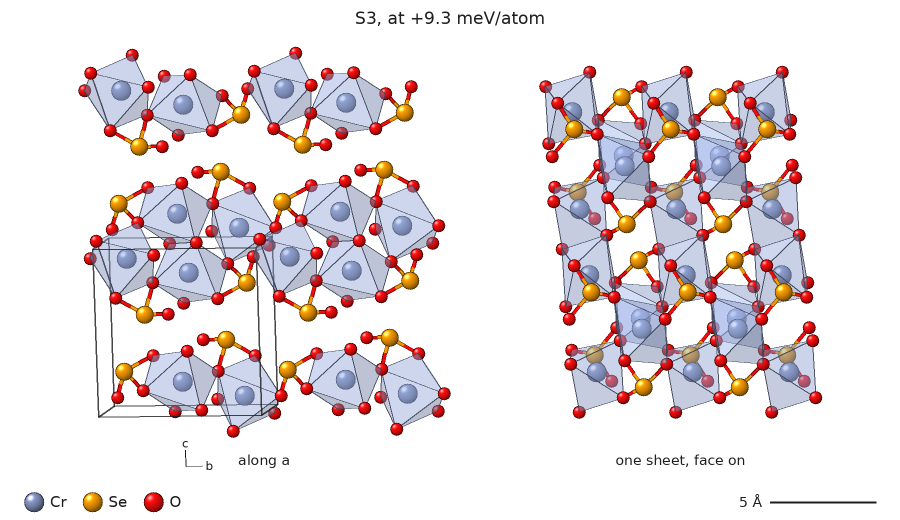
S3, at +9.3 meV/atom, seen along a (left) and as one sheet, face on (right), with its conventional cell outlined. Polyhedra are drawn round Cr.

S4, with 22 atoms in the cell that was calculated:
P-1; a 5.036, b 7.314, c 7.840, α 70.3, β 88.4, γ 77.0
Cr 2i 0.677 0.811 0.026
Cr 2i 0.760 0.328 0.761
Se 2i 0.315 0.213 0.536
Se 2i 0.232 0.701 0.800
O 2i 0.146 0.204 0.738
O 2i 0.391 0.718 0.446
O 2i 0.924 0.326 0.997
O 2i 0.137 0.419 0.381
O 2i 0.329 0.914 0.095
O 2i 0.601 0.544 0.164
O 2i 0.502 0.796 0.809
Cr has 6 O at 1.89–2.06 Å; Se has 3 O at 1.67–1.76 Å.
Volume 12.02 Å³/atom. Energy +10.9 meV/atom.
By those neighbours, the Cr polyhedra share corners and edges with one another and form chains; no two Se share an anion. All the bonds between cations and anions together form a three-dimensional network.

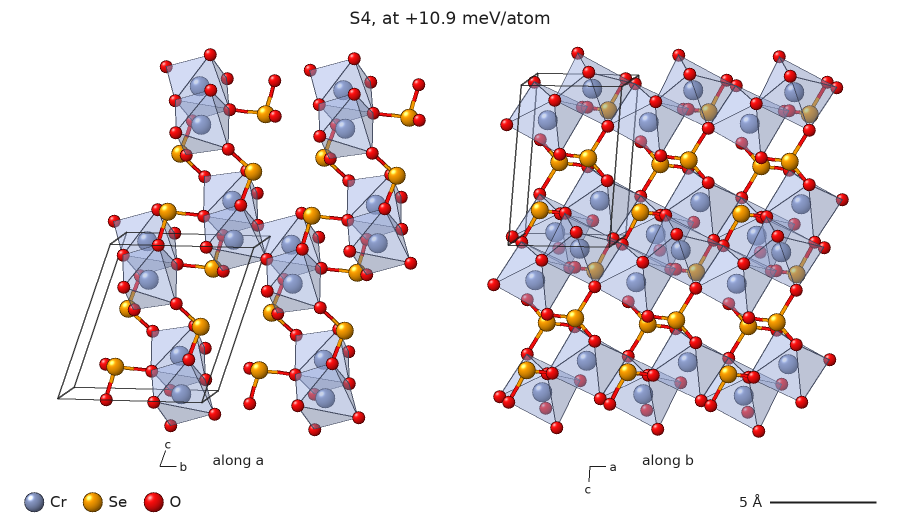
S4, at +10.9 meV/atom, seen along a (left) and along b (right), with its conventional cell outlined. Polyhedra are drawn round Cr.

S5, with 22 atoms in the cell that was calculated:
P21/m; a 4.603, b 5.792, c 10.181, α 90.0, β 92.0, γ 90.0
Cr 2a 0.000 0.500 0.000
Cr 2e 0.871 0.750 0.748
Se 2e 0.510 0.750 0.203
Se 2e 0.752 0.250 0.449
O 4f 0.696 0.478 0.853
O 2e 0.234 0.250 0.915
O 2e 0.866 0.250 0.102
O 4f 0.112 0.963 0.650
O 2e 0.396 0.250 0.409
Cr has 6 O at 1.90–2.08 Å; Se has 3 O at 1.67–1.73 Å.
Volume 12.33 Å³/atom. Energy +11.6 meV/atom.
By those neighbours, the Cr polyhedra share edges with one another and form chains; no two Se share an anion. All the bonds between cations and anions together form sheets.

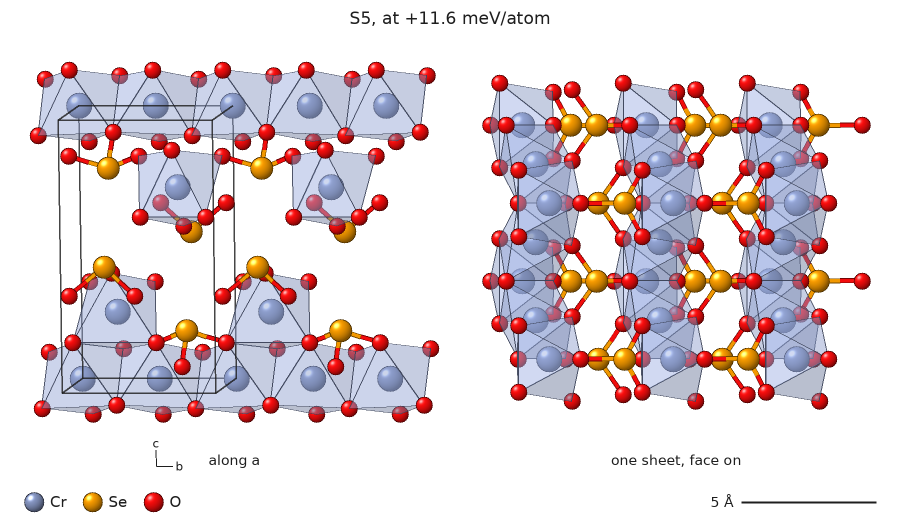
S5, at +11.6 meV/atom, seen along a (left) and as one sheet, face on (right), with its conventional cell outlined. Polyhedra are drawn round Cr.

S6, with 44 atoms in the cell that was calculated:
P1; a 7.169, b 8.020, c 10.192, α 74.0, β 89.3, γ 76.9
Cr 0.312 0.289 0.342
Cr 0.688 0.729 0.146
Cr 0.526 0.333 0.080
Cr 0.476 0.673 0.408
Cr 0.324 0.274 0.846
Cr 0.684 0.724 0.639
Cr 0.517 0.337 0.577
Cr 0.498 0.669 0.909
Se 0.121 0.599 0.024
Se 0.851 0.362 0.363
Se 0.254 0.019 0.145
Se 0.739 0.988 0.344
Se 0.147 0.647 0.626
Se 0.853 0.348 0.854
Se 0.259 0.022 0.644
Se 0.755 0.985 0.836
O 0.424 0.821 0.211
O 0.594 0.867 0.446
O 0.772 0.246 0.002
O 0.278 0.430 0.149
O 0.404 0.138 0.042
O 0.573 0.191 0.279
O 0.612 0.544 0.085
O 0.965 0.673 0.130
O 0.069 0.367 0.416
O 0.416 0.458 0.399
O 0.218 0.102 0.279
O 0.763 0.924 0.203
O 0.731 0.587 0.336
O 0.222 0.753 0.476
O 0.433 0.826 0.712
O 0.577 0.178 0.773
O 0.773 0.258 0.513
O 0.266 0.422 0.656
O 0.400 0.144 0.540
O 0.792 0.903 0.702
O 0.576 0.553 0.589
O 0.931 0.630 0.577
O 0.072 0.344 0.911
O 0.414 0.458 0.901
O 0.221 0.097 0.781
O 0.622 0.859 0.944
O 0.747 0.575 0.829
O 0.250 0.758 0.981
Cr has 6 O at 1.87–2.08 Å; Se has 3 O at 1.64–1.76 Å.
Volume 12.45 Å³/atom. Energy +14.7 meV/atom.
By those neighbours, the Cr polyhedra share corners and edges with one another and form chains; no two Se share an anion. All the bonds between cations and anions together form a three-dimensional network.

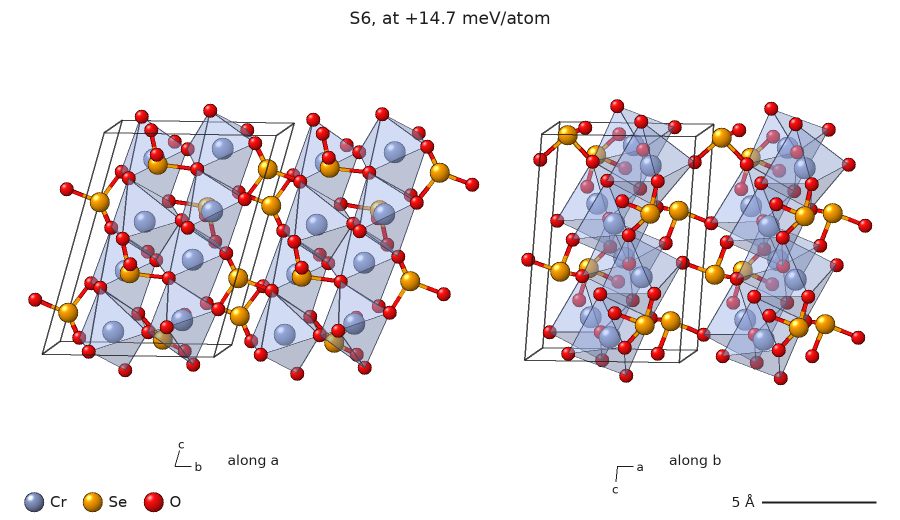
S6, at +14.7 meV/atom, seen along a (left) and along b (right), with its conventional cell outlined. Polyhedra are drawn round Cr.

S7, with 22 atoms in the cell that was calculated:
C2; a 13.692, b 10.900, c 3.923, α 90.0, β 106.2, γ 90.0
Cr 4c 0.883 0.497 0.886
Cr 2b 0.000 0.639 0.500
Cr 2b 0.000 0.356 0.500
Se 4c 0.671 0.641 0.874
Se 4c 0.338 0.376 0.470
O 2a 0.000 0.614 0.000
O 4c 0.894 0.763 0.324
O 4c 0.104 0.228 0.548
O 4c 0.902 0.497 0.405
O 2a 0.000 0.379 0.000
O 4c 0.777 0.369 0.828
O 4c 0.607 0.496 0.737
O 4c 0.773 0.620 0.726
Cr has 6 O at 1.96–2.01 Å; Se has 3 O at 1.65–1.81 Å.
Volume 12.78 Å³/atom. Energy +16.2 meV/atom.
By those neighbours, the Cr polyhedra share corners and edges with one another and form chains; the Se polyhedra share corners with one another and form isolated groups. All the bonds between cations and anions together form a three-dimensional network.

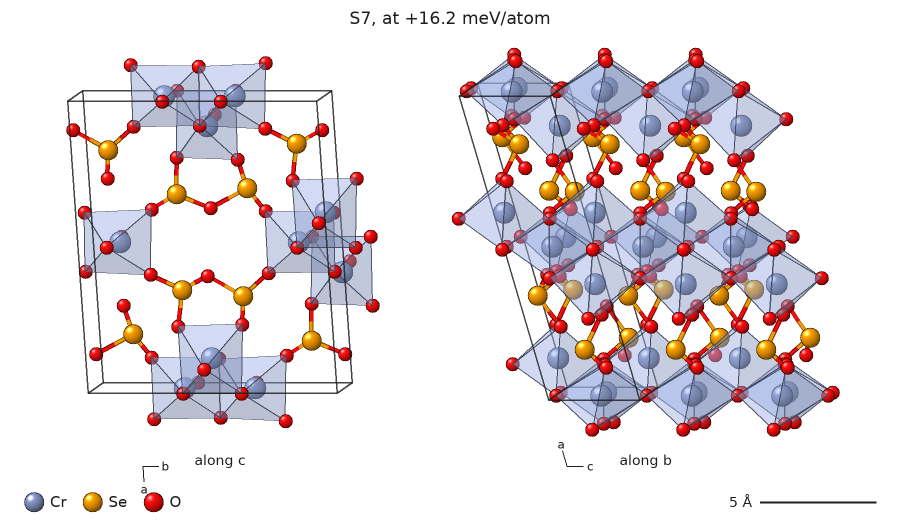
S7, at +16.2 meV/atom, seen along c (left) and along b (right), with its conventional cell outlined. Polyhedra are drawn round Cr.

S8, with 44 atoms in the cell that was calculated:
P1; a 4.452, b 8.353, c 15.416, α 88.9, β 88.4, γ 88.0
Cr 0.631 0.163 0.233
Cr 0.144 0.054 0.398
Cr 0.127 0.945 0.102
Cr 0.667 0.824 0.271
Cr 0.507 0.171 0.730
Cr 0.043 0.056 0.899
Cr 0.558 0.939 0.585
Cr 0.536 0.835 0.769
Se 0.138 0.369 0.344
Se 0.625 0.231 0.055
Se 0.203 0.725 0.428
Se 0.168 0.624 0.156
Se 0.007 0.376 0.841
Se 0.002 0.244 0.572
Se 0.545 0.769 0.947
Se 0.036 0.655 0.644
O 0.380 0.132 0.125
O 0.356 0.891 0.473
O 0.918 0.630 0.238
O 0.813 0.306 0.136
O 0.908 0.209 0.327
O 0.320 0.260 0.422
O 0.851 0.069 0.023
O 0.874 0.977 0.200
O 0.436 0.013 0.308
O 0.949 0.850 0.374
O 0.389 0.791 0.173
O 0.989 0.728 0.076
O 0.380 0.359 0.260
O 0.456 0.671 0.352
O 0.756 0.301 0.650
O 0.789 0.868 0.877
O 0.825 0.657 0.734
O 0.274 0.124 0.623
O 0.784 0.208 0.828
O 0.183 0.275 0.923
O 0.844 0.091 0.516
O 0.725 0.982 0.692
O 0.293 0.019 0.802
O 0.319 0.931 0.979
O 0.298 0.799 0.663
O 0.828 0.752 0.567
O 0.260 0.368 0.759
O 0.363 0.690 0.866
Cr has 6 O at 1.86–2.25 Å; Se has 3 O at 1.66–1.77 Å.
Volume 13.01 Å³/atom. Energy +17.4 meV/atom.
By those neighbours, the Cr polyhedra share corners and edges with one another and form sheets; no two Se share an anion. All the bonds between cations and anions together form sheets.

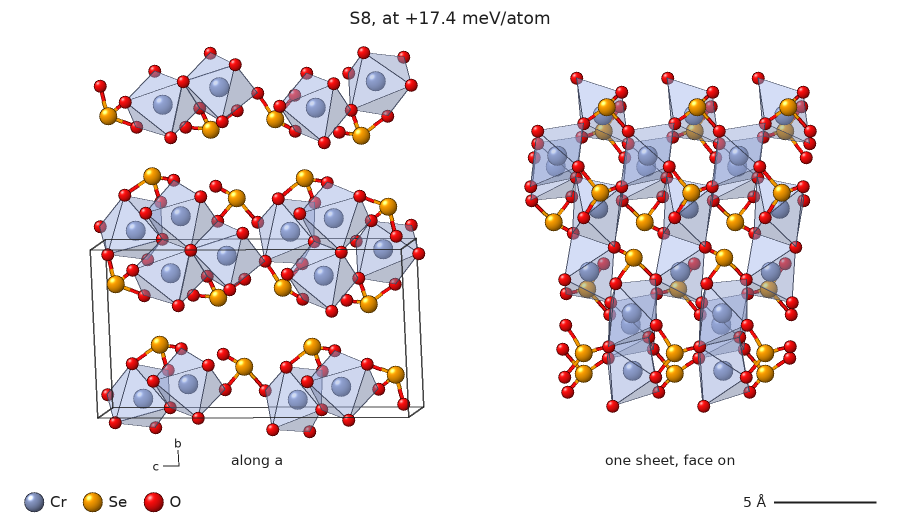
S8, at +17.4 meV/atom, seen along a (left) and as one sheet, face on (right), with its conventional cell outlined. Polyhedra are drawn round Cr.

S9, with 44 atoms in the cell that was calculated:
Pm; a 4.593, b 11.719, c 10.102, α 90.0, β 90.5, γ 90.0
Cr 2c 0.053 0.376 0.001
Cr 2c 0.058 0.125 0.989
Cr 1b 0.925 0.500 0.749
Cr 2c 0.172 0.250 0.247
Cr 1a 0.530 0.000 0.763
Se 1b 0.549 0.500 0.205
Se 2c 0.553 0.260 0.793
Se 2c 0.781 0.254 0.445
Se 1b 0.305 0.500 0.549
Se 1a 0.555 0.000 0.193
Se 1a 0.142 0.000 0.562
O 2c 0.751 0.369 0.858
O 2c 0.354 0.614 0.145
O 2c 0.280 0.254 0.908
O 1a 0.240 0.000 0.900
O 1b 0.822 0.500 0.090
O 2c 0.917 0.247 0.096
O 1b 0.190 0.500 0.897
O 2c 0.161 0.606 0.647
O 2c 0.926 0.357 0.344
O 2c 0.924 0.146 0.349
O 2c 0.430 0.257 0.404
O 1b 0.656 0.500 0.593
O 2c 0.741 0.859 0.847
O 1a 0.815 0.000 0.070
O 2c 0.349 0.886 0.141
O 1a 0.792 0.000 0.604
O 2c 0.292 0.894 0.661
Cr has 6 O at 1.90–2.09 Å; Se has 3 O at 1.66–1.73 Å.
Volume 12.36 Å³/atom. Energy +17.7 meV/atom.
By those neighbours, the Cr polyhedra share corners and edges with one another and form sheets; no two Se share an anion. All the bonds between cations and anions together form sheets.

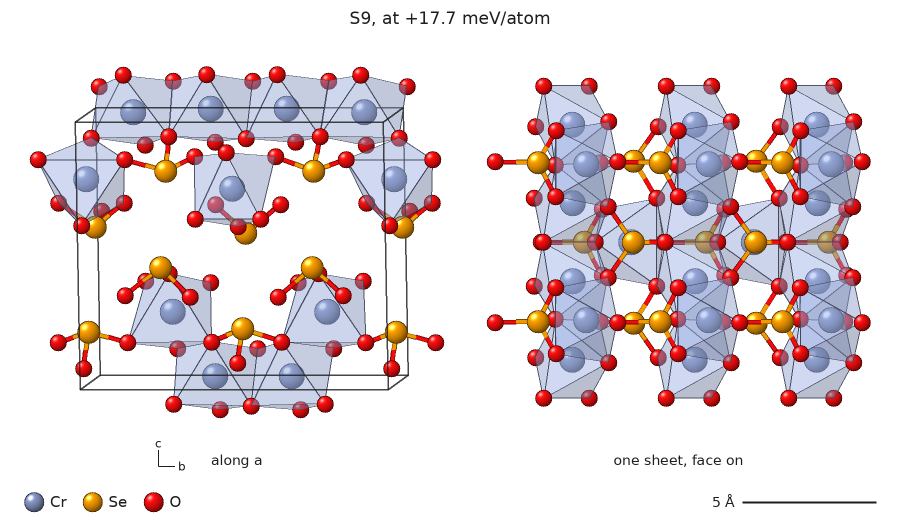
S9, at +17.7 meV/atom, seen along a (left) and as one sheet, face on (right), with its conventional cell outlined. Polyhedra are drawn round Cr.

S10, with 44 atoms in the cell that was calculated:
P-1; a 6.955, b 7.987, c 10.302, α 106.1, β 92.6, γ 99.8
Cr 2i 0.701 0.276 0.412
Cr 2i 0.470 0.330 0.662
Cr 2i 0.680 0.265 0.900
Cr 2i 0.501 0.335 0.167
Se 2i 0.896 0.593 0.709
Se 2i 0.745 0.000 0.609
Se 2i 0.838 0.643 0.112
Se 2i 0.759 0.007 0.098
O 2i 0.573 0.806 0.538
O 2i 0.406 0.871 0.294
O 2i 0.222 0.252 0.734
O 2i 0.722 0.422 0.599
O 2i 0.379 0.543 0.657
O 2i 0.014 0.684 0.600
O 2i 0.773 0.074 0.475
O 2i 0.565 0.831 0.028
O 2i 0.246 0.256 0.228
O 2i 0.748 0.416 0.090
O 2i 0.634 0.144 0.208
O 2i 0.199 0.908 0.031
O 2i 0.423 0.551 0.154
O 2i 0.074 0.649 0.157
Cr has 6 O at 1.88–2.09 Å; Se has 3 O at 1.65–1.76 Å.
Volume 12.25 Å³/atom. Energy +18.4 meV/atom.
By those neighbours, the Cr polyhedra share corners and edges with one another and form chains; no two Se share an anion. All the bonds between cations and anions together form a three-dimensional network.

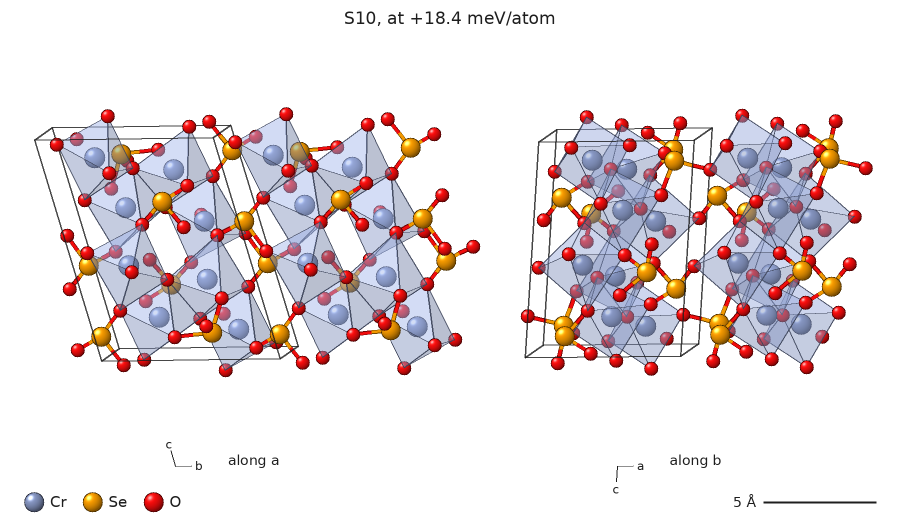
S10, at +18.4 meV/atom, seen along a (left) and along b (right), with its conventional cell outlined. Polyhedra are drawn round Cr.

S11, with 44 atoms in the cell that was calculated:
P1; a 4.491, b 9.955, c 13.381, α 80.2, β 80.6, γ 79.5
Cr 0.812 0.445 0.215
Cr 0.191 0.469 0.416
Cr 0.317 0.684 0.078
Cr 0.675 0.709 0.284
Cr 0.831 0.958 0.719
Cr 0.186 0.978 0.925
Cr 0.790 0.215 0.566
Cr 0.684 0.218 0.789
Se 0.297 0.221 0.334
Se 0.928 0.474 0.002
Se 0.053 0.733 0.466
Se 0.145 0.928 0.174
Se 0.358 0.737 0.827
Se 0.436 0.974 0.531
Se 0.570 0.189 0.001
Se 0.188 0.428 0.657
O 0.103 0.523 0.096
O 0.909 0.584 0.510
O 0.398 0.888 0.256
O 0.746 0.367 0.094
O 0.492 0.360 0.322
O 0.049 0.287 0.436
O 0.646 0.607 0.979
O 0.539 0.616 0.189
O 0.933 0.535 0.314
O 0.359 0.642 0.394
O 0.990 0.780 0.175
O 0.375 0.892 0.060
O 0.091 0.264 0.238
O 0.820 0.812 0.381
O 0.649 0.878 0.617
O 0.398 0.138 0.908
O 0.370 0.380 0.758
O 0.111 0.048 0.603
O 0.515 0.884 0.827
O 0.129 0.771 0.941
O 0.622 0.110 0.484
O 0.580 0.132 0.687
O 0.966 0.048 0.815
O 0.858 0.059 0.024
O 0.952 0.305 0.667
O 0.435 0.380 0.549
O 0.106 0.779 0.743
O 0.739 0.301 0.910
Cr has 6 O at 1.87–2.22 Å; Se has 3 O at 1.65–1.76 Å.
Volume 13.05 Å³/atom. Energy +19.6 meV/atom.
By those neighbours, the Cr polyhedra share corners and edges with one another and form sheets; no two Se share an anion. All the bonds between cations and anions together form sheets.

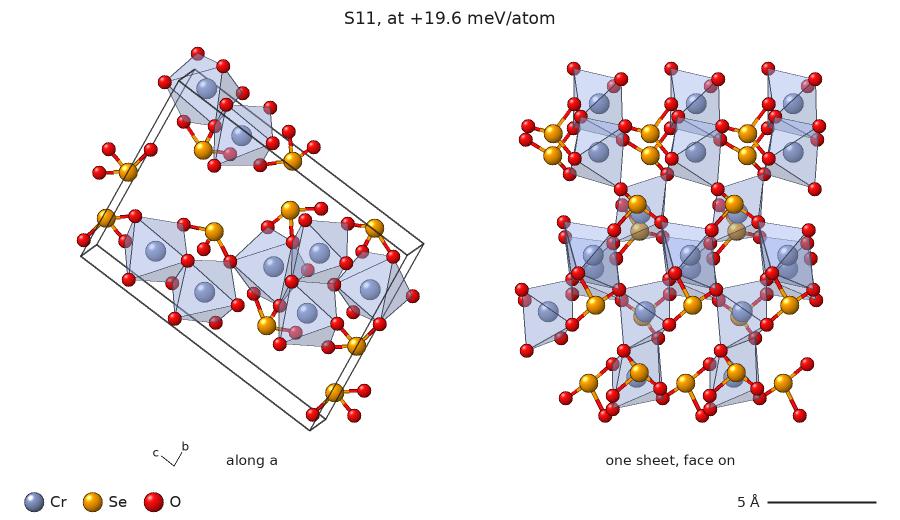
S11, at +19.6 meV/atom, seen along a (left) and as one sheet, face on (right), with its conventional cell outlined. Polyhedra are drawn round Cr.

S12, with 22 atoms in the cell that was calculated:
P1; a 3.929, b 8.602, c 8.743, α 97.9, β 102.8, γ 99.5
Cr 0.933 0.609 0.883
Cr 0.329 0.347 0.859
Cr 0.578 0.631 0.143
Cr 0.967 0.369 0.117
Se 0.008 0.659 0.527
Se 0.031 0.001 0.188
Se 0.307 0.288 0.468
Se 0.942 0.962 0.768
O 0.849 0.372 0.883
O 0.148 0.323 0.627
O 0.285 0.113 0.838
O 0.667 0.661 0.377
O 0.435 0.587 0.903
O 0.464 0.390 0.099
O 0.666 0.864 0.166
O 0.053 0.608 0.119
O 0.026 0.845 0.906
O 0.135 0.867 0.620
O 0.032 0.094 0.391
O 0.769 0.589 0.651
O 0.063 0.390 0.350
O 0.861 0.135 0.090
Cr has 6 O at 1.95–2.02 Å; Se has 3 O at 1.65–1.84 Å.
Volume 12.71 Å³/atom. Energy +19.7 meV/atom.
By those neighbours, the Cr polyhedra share corners and edges with one another and form chains; the Se polyhedra share corners with one another and form isolated groups. All the bonds between cations and anions together form a three-dimensional network.

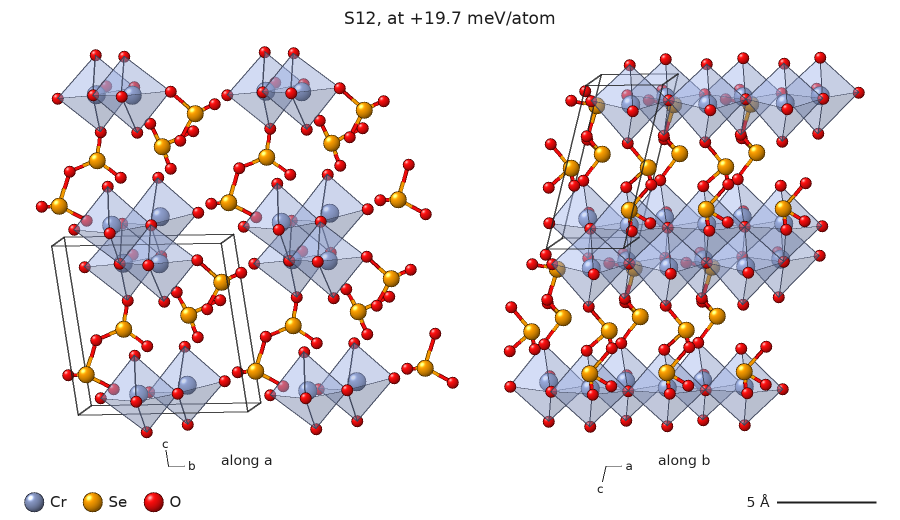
S12, at +19.7 meV/atom, seen along a (left) and along b (right), with its conventional cell outlined. Polyhedra are drawn round Cr.

S13, with 22 atoms in the cell that was calculated:
C2/m; a 20.454, b 5.725, c 4.590, α 90.0, β 92.2, γ 90.0
Cr 4h 0.000 0.254 0.500
Cr 4i 0.874 0.500 0.374
Se 4i 0.602 0.500 0.010
Se 4i 0.724 0.000 0.250
O 8j 0.927 0.765 0.191
O 4i 0.954 0.000 0.722
O 4i 0.551 0.000 0.356
O 8j 0.825 0.284 0.614
O 4i 0.704 0.000 0.894
Cr has 6 O at 1.89–2.06 Å; Se has 3 O at 1.67–1.73 Å.
Volume 12.21 Å³/atom. Energy +20.5 meV/atom.
By those neighbours, the Cr polyhedra share edges with one another and form chains; no two Se share an anion. All the bonds between cations and anions together form sheets.

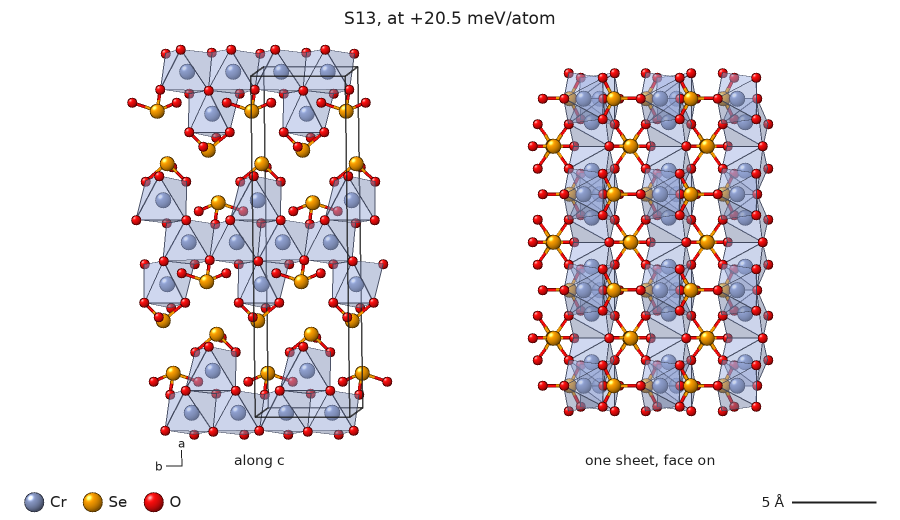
S13, at +20.5 meV/atom, seen along c (left) and as one sheet, face on (right), with its conventional cell outlined. Polyhedra are drawn round Cr.

S14, with 22 atoms in the cell that was calculated:
P1; a 5.109, b 7.092, c 8.008, α 101.0, β 106.1, γ 91.8
Cr 0.306 0.697 0.287
Cr 0.685 0.317 0.740
Cr 0.825 0.491 0.344
Cr 0.164 0.518 0.680
Se 0.935 0.898 0.606
Se 0.266 0.172 0.366
Se 0.705 0.754 0.020
Se 0.291 0.262 0.005
O 0.558 0.576 0.831
O 0.429 0.442 0.194
O 0.962 0.243 0.264
O 0.688 0.737 0.435
O 0.908 0.610 0.147
O 0.557 0.227 0.930
O 0.803 0.403 0.556
O 0.719 0.040 0.683
O 0.160 0.941 0.345
O 0.184 0.602 0.469
O 0.442 0.796 0.104
O 0.082 0.394 0.872
O 0.303 0.265 0.592
O 0.025 0.763 0.764
Cr has 6 O at 1.89–2.06 Å; Se has 3 O at 1.64–1.76 Å.
Volume 12.39 Å³/atom. Energy +20.7 meV/atom.
By those neighbours, the Cr polyhedra share corners and edges with one another and form chains; no two Se share an anion. All the bonds between cations and anions together form a three-dimensional network.

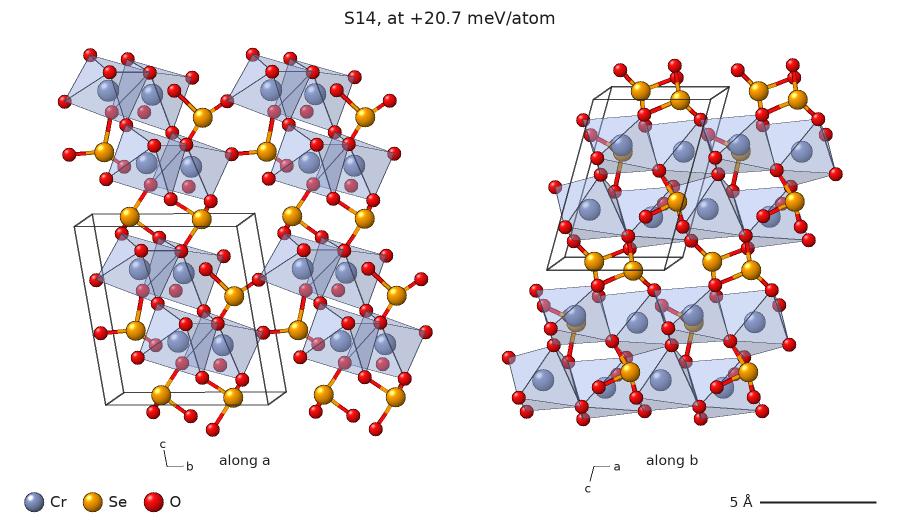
S14, at +20.7 meV/atom, seen along a (left) and along b (right), with its conventional cell outlined. Polyhedra are drawn round Cr.

S15, with 44 atoms in the cell that was calculated:
P1; a 4.942, b 7.229, c 15.461, α 101.5, β 92.9, γ 90.1
Cr 0.682 0.966 0.652
Cr 0.232 0.535 0.865
Cr 0.198 0.201 0.677
Cr 0.724 0.302 0.838
Cr 0.773 0.481 0.144
Cr 0.302 0.052 0.361
Cr 0.275 0.715 0.172
Cr 0.803 0.818 0.332
Se 0.135 0.959 0.820
Se 0.603 0.549 0.692
Se 0.401 0.776 0.506
Se 0.800 0.735 0.985
Se 0.210 0.475 0.319
Se 0.690 0.057 0.187
Se 0.304 0.281 0.024
Se 0.851 0.229 0.491
O 0.370 0.321 0.917
O 0.533 0.159 0.737
O 0.326 0.431 0.639
O 0.039 0.972 0.711
O 0.360 0.991 0.575
O 0.467 0.720 0.962
O 0.038 0.349 0.777
O 0.040 0.735 0.819
O 0.508 0.776 0.706
O 0.853 0.171 0.595
O 0.717 0.748 0.547
O 0.909 0.517 0.932
O 0.554 0.522 0.799
O 0.872 0.074 0.873
O 0.473 0.839 0.408
O 0.608 0.666 0.232
O 0.412 0.940 0.134
O 0.117 0.493 0.211
O 0.978 0.295 0.048
O 0.526 0.228 0.458
O 0.116 0.867 0.272
O 0.107 0.253 0.318
O 0.596 0.281 0.190
O 0.898 0.695 0.092
O 0.430 0.499 0.078
O 0.984 0.020 0.433
O 0.629 0.040 0.295
O 0.955 0.597 0.373
Cr has 6 O at 1.89–2.18 Å; Se has 3 O at 1.66–1.78 Å.
Volume 12.29 Å³/atom. Energy +21.9 meV/atom.
By those neighbours, the Cr polyhedra share corners and edges with one another and form chains; no two Se share an anion. All the bonds between cations and anions together form a three-dimensional network.

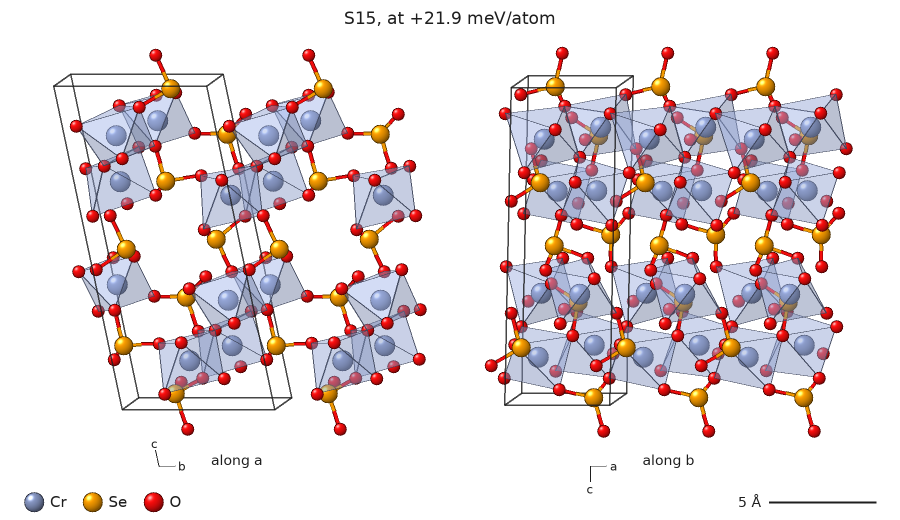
S15, at +21.9 meV/atom, seen along a (left) and along b (right), with its conventional cell outlined. Polyhedra are drawn round Cr.

S16, with 44 atoms in the cell that was calculated:
P1; a 4.440, b 8.308, c 15.549, α 86.4, β 88.1, γ 88.6
Cr 0.676 0.165 0.229
Cr 0.176 0.066 0.397
Cr 0.159 0.930 0.106
Cr 0.698 0.834 0.282
Cr 0.539 0.172 0.729
Cr 0.072 0.043 0.900
Cr 0.585 0.947 0.586
Cr 0.559 0.832 0.769
Se 0.184 0.382 0.331
Se 0.666 0.219 0.050
Se 0.226 0.733 0.437
Se 0.698 0.635 0.146
Se 0.043 0.369 0.839
Se 0.038 0.253 0.570
Se 0.559 0.749 0.944
Se 0.057 0.657 0.647
O 0.423 0.120 0.123
O 0.383 0.902 0.476
O 0.880 0.629 0.238
O 0.860 0.298 0.127
O 0.948 0.219 0.320
O 0.353 0.275 0.415
O 0.888 0.056 0.023
O 0.927 0.977 0.206
O 0.472 0.023 0.310
O 0.977 0.858 0.380
O 0.949 0.736 0.079
O 0.453 0.792 0.177
O 0.426 0.365 0.248
O 0.476 0.678 0.363
O 0.793 0.307 0.647
O 0.809 0.856 0.877
O 0.844 0.654 0.736
O 0.306 0.132 0.622
O 0.816 0.200 0.827
O 0.220 0.261 0.921
O 0.875 0.102 0.516
O 0.754 0.985 0.692
O 0.321 0.015 0.802
O 0.341 0.907 0.981
O 0.320 0.803 0.665
O 0.849 0.759 0.570
O 0.295 0.368 0.757
O 0.372 0.682 0.863
Cr has 6 O at 1.87–2.27 Å; Se has 3 O at 1.65–1.77 Å.
Volume 13.00 Å³/atom. Energy +22.1 meV/atom.
By those neighbours, the Cr polyhedra share corners and edges with one another and form sheets; no two Se share an anion. All the bonds between cations and anions together form sheets.

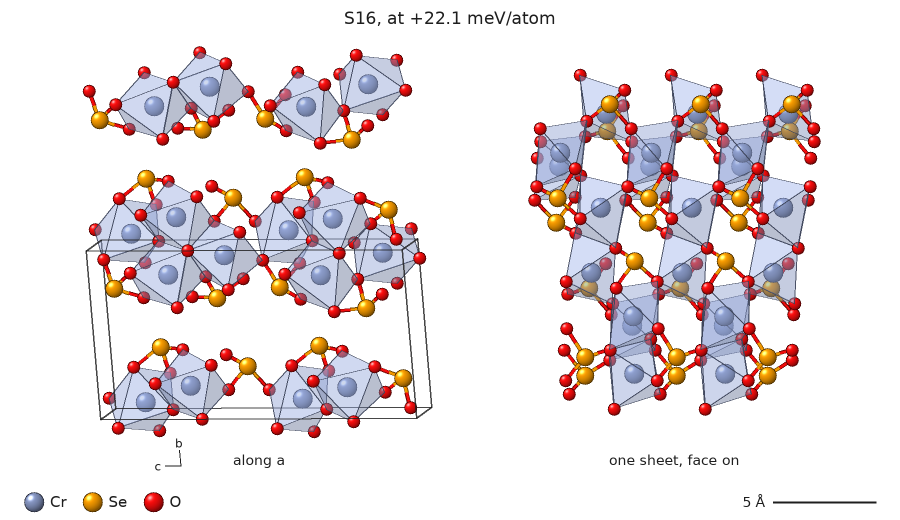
S16, at +22.1 meV/atom, seen along a (left) and as one sheet, face on (right), with its conventional cell outlined. Polyhedra are drawn round Cr.

S17, with 44 atoms in the cell that was calculated:
P1; a 4.501, b 8.326, c 15.422, α 90.4, β 94.2, γ 92.2
Cr 0.537 0.831 0.765
Cr 0.033 0.936 0.600
Cr 0.056 0.052 0.898
Cr 0.573 0.167 0.729
Cr 0.497 0.831 0.264
Cr 0.003 0.946 0.099
Cr 0.012 0.055 0.398
Cr 0.518 0.168 0.233
Se 0.012 0.620 0.655
Se 0.561 0.768 0.942
Se 0.078 0.266 0.577
Se 0.093 0.372 0.845
Se 0.976 0.624 0.150
Se 0.541 0.764 0.442
Se 0.498 0.229 0.055
Se 0.025 0.375 0.344
O 0.305 0.865 0.874
O 0.221 0.105 0.523
O 0.828 0.362 0.764
O 0.732 0.691 0.860
O 0.793 0.786 0.670
O 0.162 0.716 0.571
O 0.791 0.932 0.976
O 0.786 0.016 0.800
O 0.336 0.977 0.690
O 0.844 0.136 0.630
O 0.307 0.204 0.827
O 0.930 0.271 0.926
O 0.274 0.637 0.736
O 0.354 0.318 0.650
O 0.282 0.869 0.378
O 0.752 0.132 0.124
O 0.779 0.366 0.259
O 0.703 0.693 0.356
O 0.751 0.789 0.166
O 0.139 0.728 0.070
O 0.776 0.922 0.480
O 0.743 0.017 0.300
O 0.274 0.981 0.197
O 0.268 0.066 0.020
O 0.251 0.211 0.329
O 0.838 0.266 0.418
O 0.229 0.637 0.234
O 0.323 0.306 0.137
Cr has 6 O at 1.88–2.10 Å; Se has 3 O at 1.66–1.77 Å.
Volume 13.09 Å³/atom. Energy +22.7 meV/atom.
By those neighbours, the Cr polyhedra share corners and edges with one another and form sheets; no two Se share an anion. All the bonds between cations and anions together form sheets.

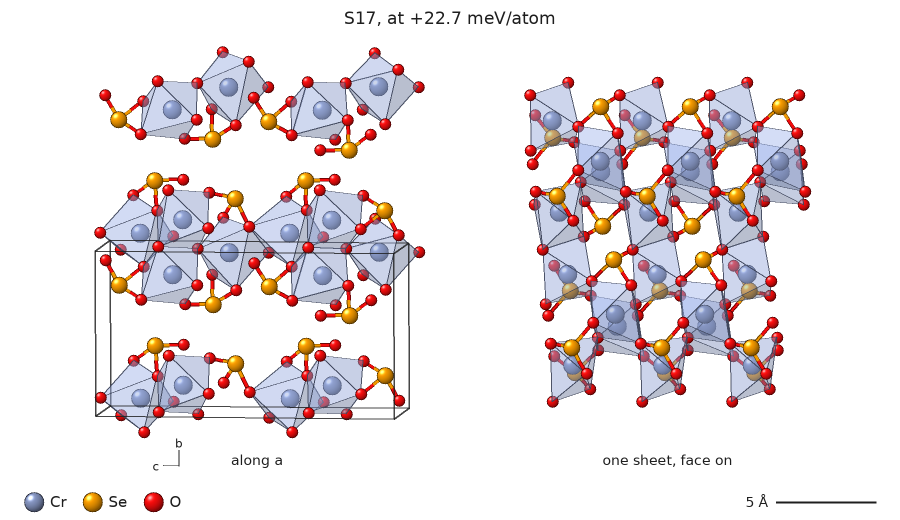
S17, at +22.7 meV/atom, seen along a (left) and as one sheet, face on (right), with its conventional cell outlined. Polyhedra are drawn round Cr.

S18, with 44 atoms in the cell that was calculated:
P1; a 7.079, b 8.870, c 9.778, α 66.2, β 79.8, γ 80.6
Cr 0.673 0.016 0.700
Cr 0.316 0.997 0.276
Cr 0.486 0.223 0.430
Cr 0.492 0.784 0.555
Cr 0.689 0.508 0.191
Cr 0.298 0.481 0.781
Cr 0.482 0.709 0.924
Cr 0.521 0.281 0.050
Se 0.848 0.107 0.262
Se 0.136 0.026 0.611
Se 0.735 0.310 0.699
Se 0.253 0.579 0.419
Se 0.902 0.711 0.668
Se 0.143 0.495 0.119
Se 0.734 0.803 0.198
Se 0.265 0.064 0.939
O 0.562 0.857 0.325
O 0.562 0.990 0.548
O 0.215 0.214 0.517
O 0.747 0.272 0.315
O 0.583 0.253 0.610
O 0.222 0.776 0.301
O 0.429 0.186 0.262
O 0.080 0.141 0.217
O 0.915 0.061 0.559
O 0.428 0.961 0.841
O 0.793 0.113 0.815
O 0.377 0.584 0.556
O 0.244 0.919 0.496
O 0.743 0.656 0.592
O 0.566 0.373 0.820
O 0.573 0.486 0.042
O 0.224 0.685 0.034
O 0.745 0.774 0.800
O 0.597 0.746 0.101
O 0.239 0.252 0.808
O 0.383 0.687 0.762
O 0.016 0.527 0.764
O 0.928 0.536 0.057
O 0.434 0.477 0.334
O 0.807 0.607 0.307
O 0.418 0.073 0.057
O 0.263 0.398 0.999
O 0.782 0.173 0.088
Cr has 6 O at 1.88–2.19 Å; Se has 3 O at 1.65–1.76 Å.
Volume 12.50 Å³/atom. Energy +22.9 meV/atom.
By those neighbours, the Cr polyhedra share corners and edges with one another and form chains; no two Se share an anion. All the bonds between cations and anions together form a three-dimensional network.

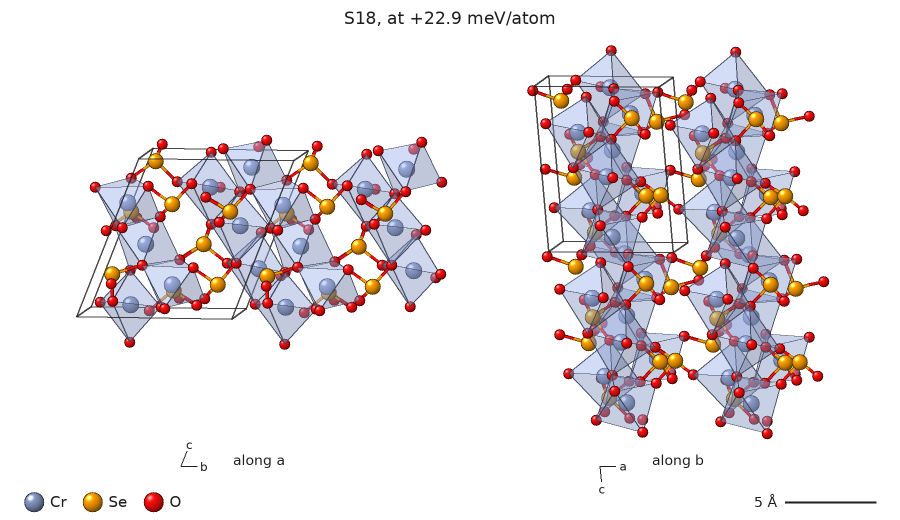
S18, at +22.9 meV/atom, seen along a (left) and along b (right), with its conventional cell outlined. Polyhedra are drawn round Cr.

S19, with 22 atoms in the cell that was calculated:
P21; a 7.012, b 5.170, c 7.916, α 90.0, β 104.2, γ 90.0
Cr 2a 0.673 0.917 0.787
Cr 2a 0.471 0.436 0.841
Se 2a 0.861 0.322 0.113
Se 2a 0.733 0.598 0.523
O 2a 0.583 0.619 0.316
O 2a 0.559 0.763 0.955
O 2a 0.198 0.560 0.784
O 2a 0.737 0.259 0.895
O 2a 0.554 0.618 0.641
O 2a 0.195 0.404 0.427
O 2a 0.087 0.239 0.094
Cr has 6 O at 1.89–2.12 Å; Se has 3 O at 1.68–1.76 Å.
Volume 12.64 Å³/atom. Energy +23.3 meV/atom.
By those neighbours, the Cr polyhedra share corners and edges with one another and form chains; no two Se share an anion. All the bonds between cations and anions together form a three-dimensional network.

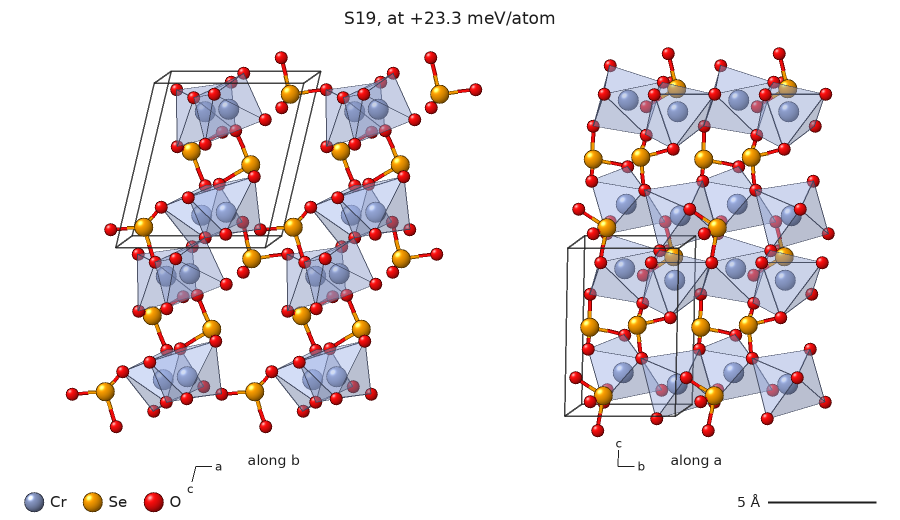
S19, at +23.3 meV/atom, seen along b (left) and along a (right), with its conventional cell outlined. Polyhedra are drawn round Cr.

S20, with 44 atoms in the cell that was calculated:
P-1; a 5.124, b 7.139, c 15.649, α 102.3, β 92.2, γ 92.6
Cr 2i 0.807 0.538 0.364
Cr 2i 0.535 0.967 0.147
Cr 2i 0.288 0.313 0.338
Cr 2i 0.064 0.190 0.174
Se 2i 0.481 0.544 0.185
Se 2i 0.859 0.961 0.322
Se 2i 0.325 0.737 0.487
Se 2i 0.236 0.769 0.004
O 2i 0.733 0.173 0.097
O 2i 0.625 0.329 0.413
O 2i 0.126 0.088 0.374
O 2i 0.476 0.524 0.295
O 2i 0.153 0.530 0.432
O 2i 0.215 0.991 0.073
O 2i 0.385 0.157 0.231
O 2i 0.389 0.773 0.204
O 2i 0.960 0.738 0.314
O 2i 0.967 0.345 0.281
O 2i 0.628 0.732 0.452
O 2i 0.548 0.752 0.037
O 2i 0.878 0.968 0.210
O 2i 0.205 0.422 0.139
Cr has 6 O at 1.89–2.09 Å; Se has 3 O at 1.66–1.77 Å.
Volume 12.68 Å³/atom. Energy +25.2 meV/atom.
By those neighbours, the Cr polyhedra share corners and edges with one another and form chains; no two Se share an anion. All the bonds between cations and anions together form a three-dimensional network.

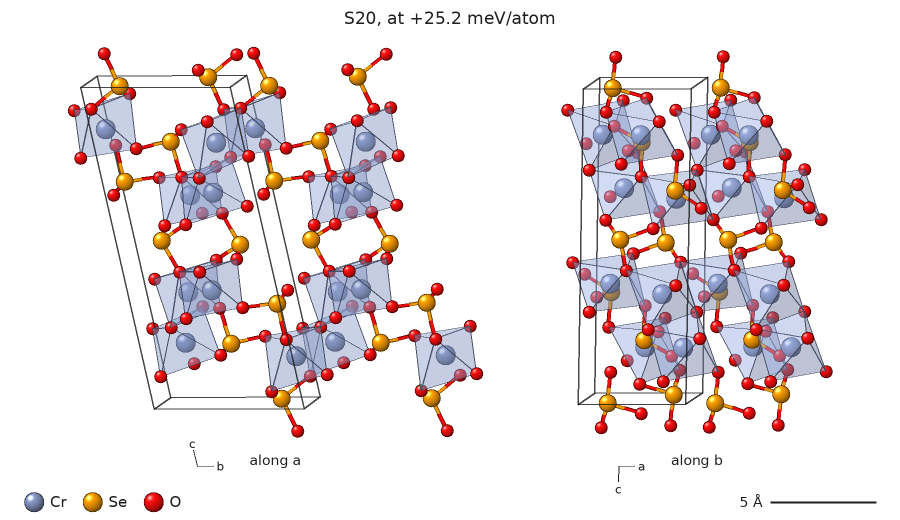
S20, at +25.2 meV/atom, seen along a (left) and along b (right), with its conventional cell outlined. Polyhedra are drawn round Cr.

S21, with 44 atoms in the cell that was calculated:
P1; a 4.491, b 8.329, c 15.299, α 89.4, β 87.2, γ 87.3
Cr 0.611 0.169 0.235
Cr 0.118 0.060 0.403
Cr 0.124 0.953 0.102
Cr 0.658 0.832 0.272
Cr 0.538 0.176 0.729
Cr 0.053 0.062 0.898
Cr 0.569 0.929 0.584
Cr 0.548 0.838 0.768
Se 0.091 0.378 0.346
Se 0.620 0.237 0.056
Se 0.191 0.727 0.426
Se 0.173 0.631 0.155
Se 0.023 0.382 0.841
Se 0.650 0.261 0.551
Se 0.556 0.777 0.947
Se 0.054 0.650 0.645
O 0.371 0.139 0.126
O 0.335 0.890 0.475
O 0.913 0.638 0.237
O 0.796 0.312 0.139
O 0.875 0.212 0.330
O 0.244 0.277 0.432
O 0.850 0.075 0.023
O 0.863 0.985 0.201
O 0.419 0.021 0.312
O 0.939 0.855 0.374
O 0.385 0.800 0.173
O 0.001 0.733 0.074
O 0.350 0.362 0.265
O 0.449 0.675 0.349
O 0.792 0.311 0.645
O 0.799 0.875 0.875
O 0.835 0.654 0.735
O 0.368 0.152 0.603
O 0.798 0.215 0.828
O 0.190 0.279 0.924
O 0.820 0.081 0.511
O 0.743 0.980 0.689
O 0.309 0.028 0.799
O 0.326 0.941 0.979
O 0.300 0.802 0.664
O 0.835 0.737 0.568
O 0.278 0.372 0.759
O 0.376 0.696 0.866
Cr has 6 O at 1.87–2.12 Å; Se has 3 O at 1.65–1.78 Å.
Volume 12.97 Å³/atom. Energy +25.7 meV/atom.

S22, with 44 atoms in the cell that was calculated:
P1; a 5.066, b 7.186, c 15.413, α 78.6, β 88.3, γ 87.6
Cr 0.178 0.545 0.138
Cr 0.411 0.978 0.358
Cr 0.692 0.319 0.165
Cr 0.885 0.206 0.331
Cr 0.630 0.025 0.642
Cr 0.850 0.456 0.862
Cr 0.138 0.798 0.669
Cr 0.335 0.683 0.835
Se 0.464 0.559 0.318
Se 0.120 0.969 0.181
Se 0.688 0.736 0.013
Se 0.762 0.777 0.482
Se 0.906 0.030 0.824
Se 0.563 0.452 0.680
Se 0.161 0.227 0.521
Se 0.339 0.265 0.987
O 0.191 0.179 0.414
O 0.369 0.335 0.088
O 0.860 0.093 0.129
O 0.497 0.532 0.208
O 0.847 0.532 0.069
O 0.723 0.009 0.427
O 0.568 0.170 0.274
O 0.561 0.787 0.297
O 0.016 0.747 0.189
O 0.003 0.357 0.223
O 0.375 0.734 0.049
O 0.440 0.744 0.469
O 0.077 0.982 0.294
O 0.730 0.439 0.367
O 0.659 0.667 0.912
O 0.800 0.812 0.589
O 0.288 0.566 0.635
O 0.947 0.011 0.712
O 0.302 0.013 0.573
O 0.653 0.267 0.952
O 0.025 0.644 0.777
O 0.016 0.251 0.813
O 0.469 0.227 0.692
O 0.448 0.839 0.726
O 0.842 0.213 0.550
O 0.182 0.469 0.931
O 0.531 0.469 0.792
O 0.164 0.903 0.875
Cr has 6 O at 1.88–2.14 Å; Se has 3 O at 1.66–1.78 Å.
Volume 12.49 Å³/atom. Energy +26.2 meV/atom.

S23, with 44 atoms in the cell that was calculated:
P1; a 4.496, b 8.146, c 15.576, α 88.5, β 85.4, γ 89.5
Cr 0.427 0.167 0.225
Cr 0.914 0.083 0.395
Cr 0.934 0.937 0.103
Cr 0.427 0.834 0.274
Cr 0.394 0.170 0.738
Cr 0.892 0.044 0.901
Cr 0.898 0.955 0.601
Cr 0.401 0.827 0.769
Se 0.393 0.378 0.361
Se 0.463 0.228 0.049
Se 0.907 0.742 0.425
Se 0.937 0.614 0.169
Se 0.877 0.376 0.850
Se 0.448 0.258 0.564
Se 0.372 0.754 0.947
Se 0.904 0.626 0.658
O 0.193 0.134 0.120
O 0.077 0.903 0.474
O 0.679 0.635 0.251
O 0.637 0.308 0.128
O 0.651 0.224 0.327
O 0.136 0.273 0.427
O 0.674 0.055 0.022
O 0.662 0.978 0.198
O 0.189 0.027 0.302
O 0.688 0.880 0.372
O 0.171 0.786 0.177
O 0.783 0.714 0.085
O 0.231 0.375 0.268
O 0.185 0.687 0.354
O 0.182 0.142 0.624
O 0.632 0.856 0.877
O 0.660 0.630 0.744
O 0.616 0.316 0.650
O 0.646 0.206 0.836
O 0.038 0.265 0.929
O 0.675 0.104 0.520
O 0.634 0.986 0.701
O 0.162 0.013 0.805
O 0.146 0.915 0.981
O 0.135 0.794 0.672
O 0.715 0.739 0.586
O 0.131 0.366 0.767
O 0.198 0.679 0.866
Cr has 6 O at 1.88–2.16 Å; Se has 3 O at 1.66–1.77 Å.
Volume 12.92 Å³/atom. Energy +26.7 meV/atom.

S24, with 44 atoms in the cell that was calculated:
P-1; a 7.847, b 8.675, c 8.800, α 77.0, β 75.0, γ 79.2
Cr 2i 0.190 0.116 0.119
Cr 2i 0.992 0.856 0.141
Cr 2i 0.508 0.143 0.860
Cr 2i 0.691 0.117 0.122
Se 2i 0.000 0.214 0.466
Se 2i 0.818 0.522 0.810
Se 2i 0.534 0.804 0.513
Se 2i 0.659 0.470 0.226
O 2i 0.740 0.882 0.120
O 2i 0.862 0.911 0.647
O 2i 0.011 0.622 0.178
O 2i 0.581 0.187 0.624
O 2i 0.952 0.095 0.099
O 2i 0.549 0.903 0.900
O 2i 0.463 0.373 0.856
O 2i 0.757 0.121 0.885
O 2i 0.122 0.348 0.104
O 2i 0.479 0.400 0.385
O 2i 0.922 0.847 0.371
O 2i 0.622 0.097 0.358
O 2i 0.331 0.649 0.902
O 2i 0.115 0.387 0.397
Cr has 6 O at 1.94–2.03 Å; Se has 3 O at 1.65–1.80 Å.
Volume 12.69 Å³/atom. Energy +27.0 meV/atom.

S25, with 22 atoms in the cell that was calculated:
P-1; a 3.926, b 8.489, c 8.560, α 97.5, β 101.9, γ 96.7
Cr 2i 0.977 0.116 0.373
Cr 2i 0.604 0.149 0.635
Se 2i 0.009 0.489 0.275
Se 2i 0.906 0.807 0.987
O 2i 0.084 0.122 0.615
O 2i 0.632 0.382 0.634
O 2i 0.739 0.208 0.873
O 2i 0.477 0.092 0.393
O 2i 0.883 0.099 0.136
O 2i 0.208 0.393 0.117
O 2i 0.026 0.349 0.394
Cr has 6 O at 1.95–2.02 Å; Se has 3 O at 1.66–1.84 Å.
Volume 12.44 Å³/atom. Energy +27.5 meV/atom.

S26, with 22 atoms in the cell that was calculated:
P1; a 3.930, b 8.491, c 8.549, α 97.4, β 103.2, γ 97.4
Cr 0.987 0.061 0.350
Cr 0.638 0.122 0.614
Cr 0.430 0.813 0.361
Cr 0.089 0.868 0.637
Se 0.979 0.453 0.320
Se 0.547 0.855 0.999
Se 0.824 0.513 0.732
Se 0.068 0.297 0.984
O 0.123 0.095 0.597
O 0.720 0.352 0.589
O 0.711 0.197 0.850
O 0.358 0.579 0.356
O 0.503 0.049 0.379
O 0.576 0.883 0.610
O 0.311 0.780 0.125
O 0.948 0.833 0.388
O 0.795 0.027 0.115
O 0.842 0.420 0.094
O 0.192 0.447 0.872
O 0.143 0.285 0.332
O 0.082 0.633 0.652
O 0.220 0.927 0.874
Cr has 6 O at 1.94–2.06 Å; Se has 3 O at 1.65–1.86 Å.
Volume 12.35 Å³/atom. Energy +27.6 meV/atom.

S27, with 44 atoms in the cell that was calculated:
P1; a 5.029, b 7.145, c 15.635, α 99.7, β 97.5, γ 90.4
Cr 0.738 0.946 0.649
Cr 0.342 0.477 0.860
Cr 0.261 0.175 0.672
Cr 0.819 0.269 0.832
Cr 0.699 0.489 0.146
Cr 0.290 0.048 0.362
Cr 0.218 0.720 0.176
Cr 0.782 0.817 0.332
Se 0.218 0.920 0.819
Se 0.666 0.528 0.690
Se 0.425 0.760 0.505
Se 0.812 0.786 0.998
Se 0.178 0.475 0.321
Se 0.624 0.061 0.187
Se 0.162 0.317 0.022
Se 0.872 0.220 0.490
O 0.648 0.499 0.797
O 0.607 0.136 0.730
O 0.381 0.411 0.637
O 0.102 0.947 0.710
O 0.400 0.974 0.572
O 0.510 0.705 0.950
O 0.970 0.036 0.870
O 0.126 0.695 0.816
O 0.574 0.756 0.703
O 0.901 0.153 0.592
O 0.745 0.729 0.545
O 0.056 0.430 0.933
O 0.129 0.320 0.772
O 0.528 0.303 0.902
O 0.475 0.831 0.408
O 0.565 0.671 0.233
O 0.342 0.943 0.133
O 0.058 0.497 0.214
O 0.870 0.304 0.060
O 0.544 0.220 0.457
O 0.081 0.869 0.275
O 0.080 0.251 0.321
O 0.527 0.286 0.190
O 0.859 0.703 0.098
O 0.340 0.518 0.080
O 0.990 0.013 0.432
O 0.592 0.040 0.294
O 0.941 0.594 0.374
Cr has 6 O at 1.72–2.13 Å; Se has 2 or 3 O at 1.66–1.77 Å.
Volume 12.47 Å³/atom. Energy +27.7 meV/atom.

S28, with 22 atoms in the cell that was calculated:
P1; a 3.927, b 8.505, c 8.540, α 97.4, β 97.8, γ 100.2
Cr 0.983 0.642 0.924
Cr 0.371 0.380 0.872
Cr 0.573 0.637 0.174
Cr 0.941 0.363 0.125
Se 0.018 0.674 0.537
Se 0.030 0.989 0.137
Se 0.199 0.266 0.483
Se 0.949 0.018 0.697
O 0.886 0.398 0.898
O 0.289 0.408 0.643
O 0.305 0.143 0.796
O 0.647 0.653 0.409
O 0.477 0.615 0.938
O 0.446 0.390 0.111
O 0.695 0.872 0.201
O 0.051 0.610 0.154
O 0.057 0.877 0.960
O 0.171 0.898 0.579
O 0.835 0.131 0.544
O 0.842 0.660 0.700
O 0.950 0.353 0.360
O 0.821 0.129 0.064
Cr has 6 O at 1.94–2.06 Å; Se has 3 O at 1.65–1.87 Å.
Volume 12.48 Å³/atom. Energy +28.8 meV/atom.

S29, with 22 atoms in the cell that was calculated:
P1; a 5.201, b 5.339, c 9.421, α 85.3, β 82.5, γ 89.4
Cr 0.263 0.171 0.400
Cr 0.648 0.603 0.875
Cr 0.582 0.038 0.127
Cr 0.125 0.754 0.120
Se 0.715 0.113 0.671
Se 0.777 0.507 0.352
Se 0.232 0.662 0.602
Se 0.149 0.276 0.919
O 0.851 0.881 0.770
O 0.604 0.287 0.282
O 0.830 0.367 0.744
O 0.771 0.760 0.227
O 0.913 0.120 0.511
O 0.092 0.446 0.281
O 0.424 0.886 0.504
O 0.366 0.396 0.536
O 0.358 0.647 0.760
O 0.267 0.961 0.244
O 0.429 0.319 0.001
O 0.462 0.810 0.009
O 0.967 0.526 0.984
O 0.971 0.056 0.032
Cr has 6 O at 1.88–2.13 Å; Se has 3 O at 1.69–1.76 Å.
Volume 11.75 Å³/atom. Energy +29.2 meV/atom.

S30, with 22 atoms in the cell that was calculated:
P1; a 3.926, b 8.648, c 8.651, α 98.6, β 100.0, γ 100.0
Cr 0.988 0.124 0.387
Cr 0.609 0.149 0.650
Cr 0.376 0.864 0.365
Cr 0.988 0.887 0.625
Se 0.971 0.477 0.277
Se 0.974 0.776 0.977
Se 0.060 0.520 0.684
Se 0.058 0.184 0.021
O 0.085 0.125 0.625
O 0.861 0.654 0.602
O 0.699 0.178 0.884
O 0.304 0.631 0.345
O 0.489 0.104 0.409
O 0.488 0.908 0.604
O 0.306 0.845 0.132
O 0.898 0.888 0.389
O 0.861 0.102 0.154
O 0.154 0.393 0.116
O 0.702 0.384 0.680
O 0.077 0.359 0.409
O 0.161 0.617 0.893
O 0.075 0.909 0.860
Cr has 6 O at 1.96–2.03 Å; Se has 3 O at 1.65–1.82 Å.
Volume 12.72 Å³/atom. Energy +29.3 meV/atom.

S31, with 22 atoms in the cell that was calculated:
P-1; a 4.586, b 5.571, c 10.207, α 93.2, β 95.9, γ 91.2
Cr 1f 0.500 0.000 0.500
Cr 1g 0.000 0.500 0.500
Cr 2i 0.416 0.280 0.258
Se 2i 0.012 0.219 0.724
Se 2i 0.239 0.742 0.946
O 2i 0.225 0.011 0.342
O 2i 0.819 0.462 0.664
O 2i 0.776 0.767 0.407
O 2i 0.322 0.729 0.582
O 2i 0.640 0.489 0.154
O 2i 0.367 0.951 0.845
O 2i 0.876 0.740 0.907
Cr has 6 O at 1.94–2.09 Å; Se has 3 O at 1.67–1.74 Å.
Volume 11.77 Å³/atom. Energy +31.7 meV/atom.

S32, with 44 atoms in the cell that was calculated:
P1; a 5.029, b 7.089, c 15.324, α 94.2, β 95.5, γ 90.1
Cr 0.296 0.387 0.355
Cr 0.725 0.819 0.127
Cr 0.777 0.606 0.328
Cr 0.223 0.602 0.170
Cr 0.274 0.208 0.862
Cr 0.716 0.650 0.640
Cr 0.758 0.428 0.831
Cr 0.216 0.436 0.672
Se 0.844 0.269 0.192
Se 0.380 0.942 0.302
Se 0.595 0.280 0.500
Se 0.232 0.657 0.987
Se 0.816 0.102 0.686
Se 0.353 0.766 0.811
Se 0.830 0.150 0.000
Se 0.151 0.754 0.511
O 0.636 0.965 0.019
O 0.431 0.542 0.274
O 0.667 0.866 0.355
O 0.933 0.346 0.301
O 0.626 0.459 0.431
O 0.475 0.592 0.066
O 0.896 0.670 0.219
O 0.916 0.036 0.191
O 0.456 0.170 0.294
O 0.129 0.628 0.409
O 0.282 0.221 0.458
O 0.004 0.679 0.062
O 0.408 0.859 0.191
O 0.123 0.341 0.149
O 0.532 0.407 0.596
O 0.416 0.353 0.776
O 0.625 0.677 0.868
O 0.924 0.185 0.793
O 0.072 0.055 0.942
O 0.476 0.772 0.543
O 0.910 0.520 0.730
O 0.914 0.877 0.686
O 0.443 0.991 0.806
O 0.114 0.452 0.926
O 0.619 0.273 0.927
O 0.024 0.578 0.571
O 0.402 0.684 0.705
O 0.061 0.190 0.632
Cr has 6 O at 1.89–2.19 Å; Se has 3 O at 1.66–1.77 Å.
Volume 12.33 Å³/atom. Energy +32.3 meV/atom.

The lowest state's formation energy from the elements is -1.485 eV per atom. It lies at +19.9 meV/atom against the lowest mixture of the competing phases that were tried. At 0 K in this potential, Cr2Se2O7 is unstable against decomposition into Cr2O3 and Cr2Se3O9. In this potential, at 100, 200, 300, 450 and 600 K Cr2Se2O7 is unstable, and would split into Cr2O3 and Cr2Se3O9; at 750 and 900 K it is unstable, and would split into Cr2O3 and SeO2 gas.
